# The electronic properties of each polymorph of KGdAl8O14

The nominal charges in KGdAl8O14 are K +1, Gd +3, Al +3 and O -2. A search with a learned interatomic potential found its low states, of which a few were chosen to stand for the rest. The states were relaxed in DFT (VASP 6.6.1, r²SCAN+rVV10, PAW, a cutoff of 600 eV, no spin-orbit coupling and no U), keeping their symmetry. They were picked by the potential's energies, as the lowest states of the close polymorphs and of some unlike ones, with samples of the orderings, so some low states are left out. The relaxations used a coarser k-mesh than the final energies and bands. Spins started parallel, so other magnetic orders weren't tried here. A structure is given by its space group, its conventional cell in Å and degrees, and one atom of each site, with its Wyckoff position and fractional coordinates. Wave vectors and meshes refer to the primitive cell that was calculated, which isn't always the one printed. An atom's neighbours are those within 1.2 times the distance of its nearest, with each distance scaled by the two atoms' covalent radii, and any within the sum of those radii.

The states, with their space group (at a looser tolerance than in the listed structures), their energy in meV per atom above the lowest in DFT and in the learned potential, their volume in Å³/atom, and their r²SCAN+rVV10 gap in eV:
F1-1 (one ordering of polymorph F1), P21/m: 0.0, 0.0, 10.97, 3.31, not fully relaxed, spin-polarised
F1-SQS (a special quasirandom structure of polymorph F1), P21/m: 0.0, 0.0, 10.97, 3.31, not fully relaxed, spin-polarised
S16 (an ordered state), Cm: +1.6, +12.3, 9.65, 3.49, not fully relaxed, spin-polarised
S8 (an ordered state), P-6: +6.4, +5.8, 10.99, 3.33, spin-polarised
F2-1 (one ordering of polymorph F2), C2: +7.1, +7.3, 10.99, 3.18, not fully relaxed, spin-polarised
F2-2 (an ordering of polymorph F2), Cm: +8.6, +8.1, 11.00, 3.31, spin-polarised
S13 (an ordered state), P-1: +10.4, +9.1, 11.15, 3.92, not fully relaxed, spin-polarised
F3-1 (one ordering of polymorph F3), Cm: +12.3, +11.5, 11.19, 3.85, not fully relaxed, spin-polarised
F3-2 (an ordering of polymorph F3), P1: +14.5, +14.2, 11.01, 3.25, spin-polarised
S7 (an ordered state), C2: +19.5, +5.8, 12.77, 3.93, spin-polarised
S34 (an ordered state), C2/m: +26.2, +18.3, 12.25, 3.38, spin-polarised

The polymorphs in DFT, with the static energy of the lowest state calculated for each, in meV per atom above the lowest of all and then against the competing mixture:
F1: 0.0, +53.2
S16: +1.6, +54.7
S8: +6.4, +59.5
F2: +7.1, +60.3
S13: +10.4, +63.5
F3: +12.3, +65.5
S7: +19.5, +72.6
S34: +26.2, +79.3
In static DFT KGdAl8O14 lies 53.2 meV/atom above GdAlO3, KAlO2 and KAl11O17, which are DFT's lowest mixture of the solids that the potential put in a mixture at any temperature. With the potential's free energies shifted by DFT, the lowest polymorph with DFT and its free energy above the products in meV per atom are F1 at +53.2 at 100 K, F1 at +52.5 at 300 K, F1 at +51.9 at 450 K, F1 at +51.3 at 600 K and F1 at +49.8 at 900 K. On that basis, at 100, 300, 450, 600 and 900 K KGdAl8O14 is unstable, and would split into GdAlO3, KAl11O17 and KAlO2.

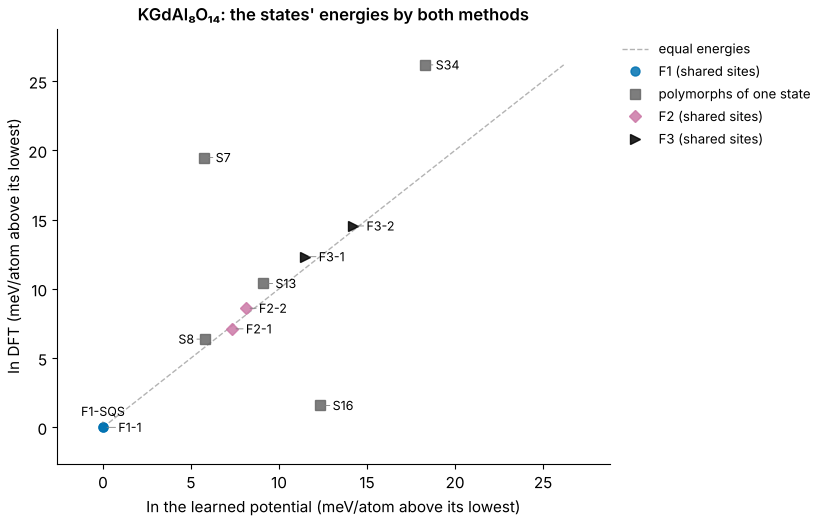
The static energies of the 11 states calculated in r²SCAN+rVV10 against the learned potential's, by polymorph. Both put F1-1 lowest. After a common shift the two differ by 5.7 meV/atom, as a root mean square.

## Each polymorph's properties

Each polymorph has its own properties, averaged over its own orderings and no others. An ordering's share is the potential's, for all the orderings that it stands for, times the Boltzmann factor of what DFT changes in the energy of its cell. Where one ordering's DFT energy is rough, its polymorph keeps the potential's shares, and DFT moves no weight. An error of 1 meV per atom in a large cell is several kT, so DFT's shares can fall on one ordering by chance, and the average under the potential's own shares follows in brackets. The spread is that over the orderings. The polymorphs' properties are for static structures, with no thermal expansion and no shift of the gap by vibrations.

Polymorph S16, which is taken as one ordered structure:
volume: 9.65 Å³/atom
r²SCAN+rVV10 gap: 3.490 eV
r²SCAN+rVV10 direct gap: 3.517 eV
net moment: 0.292 μB/atom
mean inverse hole mass: 0.71 per electron mass
mean inverse electron mass: 0.01 per electron mass

Polymorph S8, which is taken as one ordered structure:
volume: 10.99 Å³/atom
r²SCAN+rVV10 gap: 3.327 eV
r²SCAN+rVV10 direct gap: 3.333 eV
net moment: 0.292 μB/atom
mean inverse hole mass: 0.48 per electron mass
mean inverse electron mass: 0.02 per electron mass

Polymorph S13, which is taken as one ordered structure:
volume: 11.15 Å³/atom
r²SCAN+rVV10 gap: 3.916 eV
r²SCAN+rVV10 direct gap: 3.932 eV
net moment: 0.292 μB/atom
mean inverse hole mass: 0.24 per electron mass
mean inverse electron mass: 0.08 per electron mass

Polymorph F3 at 100 K: F3-1 100%. That is 1.0 effective orderings, and the weights are the potential's.
volume: 11.19 Å³/atom, spread 0.00 (11.19)
r²SCAN+rVV10 gap: 3.849 eV, spread 0.000 (3.849)
r²SCAN+rVV10 direct gap: 3.886 eV, spread 0.000 (3.886)
net moment: 0.292 μB/atom
mean inverse hole mass: -0.10 per electron mass, spread 0.00 (-0.10) (negative, so the band's curvature isn't resolved)
mean inverse electron mass: 0.04 per electron mass

Polymorph F3 at 200 K: F3-1 100%. That is 1.0 effective orderings, and the weights are the potential's.
volume: 11.19 Å³/atom, spread 0.00 (11.19)
r²SCAN+rVV10 gap: 3.849 eV, spread 0.013 (3.849)
r²SCAN+rVV10 direct gap: 3.886 eV, spread 0.013 (3.886)
net moment: 0.292 μB/atom
mean inverse hole mass: -0.10 per electron mass, spread 0.01 (-0.10) (negative, so the band's curvature isn't resolved)
mean inverse electron mass: 0.04 per electron mass, spread 0.00 (0.04)

Polymorph F3 at 300 K: F3-1 99%. That is 1.0 effective orderings, and the weights are the potential's.
volume: 11.19 Å³/atom, spread 0.01 (11.19)
r²SCAN+rVV10 gap: 3.845 eV, spread 0.045 (3.845)
r²SCAN+rVV10 direct gap: 3.882 eV, spread 0.048 (3.882)
net moment: 0.292 μB/atom
mean inverse hole mass: -0.10 per electron mass, spread 0.04 (-0.10) (negative, so the band's curvature isn't resolved)
mean inverse electron mass: 0.04 per electron mass, spread 0.00 (0.04)

Polymorph F3 at 450 K: F3-1 97%, F3-2 3.4%. That is 1.1 effective orderings, and the weights are the potential's.
volume: 11.19 Å³/atom, spread 0.03 (11.19)
r²SCAN+rVV10 gap: 3.828 eV, spread 0.108 (3.828)
r²SCAN+rVV10 direct gap: 3.865 eV, spread 0.113 (3.865)
net moment: 0.292 μB/atom
mean inverse hole mass: -0.09 per electron mass, spread 0.09 (-0.09) (negative, so the band's curvature isn't resolved)
mean inverse electron mass: 0.04 per electron mass, spread 0.01 (0.04)

Polymorph F3 at 600 K: F3-1 91%, F3-2 8.5%. That is 1.2 effective orderings, and the weights are the potential's.
volume: 11.18 Å³/atom, spread 0.05 (11.18)
r²SCAN+rVV10 gap: 3.798 eV, spread 0.166 (3.798)
r²SCAN+rVV10 direct gap: 3.833 eV, spread 0.174 (3.833)
net moment: 0.292 μB/atom
mean inverse hole mass: -0.06 per electron mass, spread 0.14 (-0.06) (negative, so the band's curvature isn't resolved)
mean inverse electron mass: 0.04 per electron mass, spread 0.01 (0.04)

Polymorph F3 at 750 K: F3-1 85%, F3-2 15%. That is 1.3 effective orderings, and the weights are the potential's.
volume: 11.17 Å³/atom, spread 0.07 (11.17)
r²SCAN+rVV10 gap: 3.760 eV, spread 0.212 (3.760)
r²SCAN+rVV10 direct gap: 3.793 eV, spread 0.222 (3.793)
net moment: 0.292 μB/atom
mean inverse hole mass: -0.03 per electron mass, spread 0.17 (-0.03) (negative, so the band's curvature isn't resolved)
mean inverse electron mass: 0.04 per electron mass, spread 0.01 (0.04)

Polymorph F3 at 900 K: F3-1 78%, F3-2 22%. That is 1.5 effective orderings, and the weights are the potential's.
volume: 11.15 Å³/atom, spread 0.08 (11.15)
r²SCAN+rVV10 gap: 3.720 eV, spread 0.245 (3.720)
r²SCAN+rVV10 direct gap: 3.751 eV, spread 0.257 (3.751)
net moment: 0.292 μB/atom
mean inverse hole mass: 0.00 per electron mass, spread 0.20 (0.00)
mean inverse electron mass: 0.03 per electron mass, spread 0.02 (0.03)

Polymorph F3 at 1050 K: F3-1 72%, F3-2 28%. That is 1.7 effective orderings, and the weights are the potential's.
volume: 11.14 Å³/atom, spread 0.08 (11.14)
r²SCAN+rVV10 gap: 3.682 eV, spread 0.267 (3.682)
r²SCAN+rVV10 direct gap: 3.711 eV, spread 0.280 (3.711)
net moment: 0.292 μB/atom
mean inverse hole mass: 0.03 per electron mass, spread 0.22 (0.03)
mean inverse electron mass: 0.03 per electron mass, spread 0.02 (0.03)

Polymorph F3 at 1200 K: F3-1 66%, F3-2 34%. That is 1.8 effective orderings, and the weights are the potential's.
volume: 11.13 Å³/atom, spread 0.09 (11.13)
r²SCAN+rVV10 gap: 3.647 eV, spread 0.282 (3.647)
r²SCAN+rVV10 direct gap: 3.674 eV, spread 0.295 (3.674)
net moment: 0.292 μB/atom
mean inverse hole mass: 0.06 per electron mass, spread 0.23 (0.06)
mean inverse electron mass: 0.03 per electron mass, spread 0.02 (0.03)

Polymorph F3 at 1500 K: F3-1 57%, F3-2 43%. That is 2.0 effective orderings, and the weights are the potential's.
volume: 11.11 Å³/atom, spread 0.09 (11.11)
r²SCAN+rVV10 gap: 3.591 eV, spread 0.295 (3.591)
r²SCAN+rVV10 direct gap: 3.615 eV, spread 0.309 (3.615)
net moment: 0.292 μB/atom
mean inverse hole mass: 0.11 per electron mass, spread 0.24 (0.11)
mean inverse electron mass: 0.03 per electron mass, spread 0.02 (0.03)

Polymorph F3 at 1800 K: F3-2 50%, F3-1 50%. That is 2.0 effective orderings, and the weights are the potential's.
volume: 11.10 Å³/atom, spread 0.09 (11.10)
r²SCAN+rVV10 gap: 3.549 eV, spread 0.297 (3.549)
r²SCAN+rVV10 direct gap: 3.571 eV, spread 0.312 (3.571)
net moment: 0.292 μB/atom
mean inverse hole mass: 0.14 per electron mass, spread 0.24 (0.14)
mean inverse electron mass: 0.02 per electron mass, spread 0.02 (0.02)

Polymorph S7, which is taken as one ordered structure:
volume: 12.77 Å³/atom
r²SCAN+rVV10 gap: 3.927 eV
r²SCAN+rVV10 direct gap: 3.934 eV
net moment: 0.292 μB/atom
mean inverse hole mass: 0.60 per electron mass
mean inverse electron mass: 0.13 per electron mass

Polymorph S34, which is taken as one ordered structure:
volume: 12.25 Å³/atom
r²SCAN+rVV10 gap: 3.381 eV
r²SCAN+rVV10 direct gap: 3.386 eV
net moment: 0.292 μB/atom
mean inverse hole mass: 0.24 per electron mass
mean inverse electron mass: 0.01 per electron mass

The average r²SCAN+rVV10 gap of polymorph F2 at 300 K, as each ordering's share times its value:
F2-1: 0.8971 × 3.184 = 2.8568
F2-2: 0.1029 × 3.311 = 0.3407
The sum is 3.1975 over shares of 1.0000, which gives 3.197 eV.

The average r²SCAN+rVV10 gap of polymorph F2 at 900 K, as each ordering's share times its value:
F2-1: 0.7657 × 3.184 = 2.4384
F2-2: 0.2343 × 3.311 = 0.7757
The sum is 3.2140 over shares of 1.0000, which gives 3.214 eV.

The average r²SCAN+rVV10 gap of polymorph F3 at 300 K, as each ordering's share times its value:
F3-1: 0.9941 × 3.849 = 3.8261
F3-2: 0.0059 × 3.254 = 0.0191
The sum is 3.8452 over shares of 1.0000, which gives 3.845 eV.

The average r²SCAN+rVV10 gap of polymorph F3 at 900 K, as each ordering's share times its value:
F3-1: 0.7831 × 3.849 = 3.0140
F3-2: 0.2169 × 3.254 = 0.7058
The sum is 3.7198 over shares of 1.0000, which gives 3.720 eV.

The mean density of states of polymorph F1 at 300 K, per eV and atom, every 0.2 eV from -8 eV, with each ordering's valence top or Fermi level at 0:
0.00 0.00 0.00 0.00 0.00 0.00 0.00 0.00 0.06 0.28 0.23 0.34 0.23 0.41 0.61 0.38 0.15 0.27 0.57 0.67 0.86 1.23 0.69 0.48 0.50 0.50 0.65 0.66 0.54 0.65 0.82 0.98 0.94 0.88 0.81 0.65 0.75 0.68 0.70 0.56 0.23 0.01 0.00 0.00 0.00 0.00 0.00 0.00 0.00 0.00 0.00 0.00 0.00 0.00 0.00 0.00 0.23 1.03 0.19 0.00 0.00 0.00 0.00 0.00 0.01 0.01 0.11 0.09 0.03 0.17 0.25 0.28 0.30 0.25 0.16 0.13 0.22 0.25 0.16 0.12 0.11 0.19 0.28 0.37 0.30 0.22 0.15 0.25 0.28 0.37 0.33 0.40 0.30 0.38 0.38 0.35 0.28 0.30 0.29 0.34 0.38 0.38 0.31 0.39

The mean density of states of polymorph F1 at 900 K, per eV and atom, every 0.2 eV from -8 eV, with each ordering's valence top or Fermi level at 0:
0.00 0.00 0.00 0.00 0.00 0.00 0.00 0.00 0.06 0.28 0.23 0.34 0.23 0.41 0.61 0.38 0.15 0.27 0.57 0.67 0.86 1.23 0.69 0.48 0.50 0.50 0.65 0.66 0.54 0.65 0.82 0.98 0.94 0.88 0.81 0.65 0.75 0.68 0.70 0.56 0.23 0.01 0.00 0.00 0.00 0.00 0.00 0.00 0.00 0.00 0.00 0.00 0.00 0.00 0.00 0.00 0.23 1.03 0.19 0.00 0.00 0.00 0.00 0.00 0.01 0.01 0.11 0.09 0.03 0.17 0.25 0.28 0.30 0.25 0.16 0.13 0.22 0.25 0.16 0.12 0.11 0.19 0.28 0.37 0.30 0.22 0.15 0.25 0.28 0.37 0.33 0.40 0.30 0.38 0.38 0.35 0.28 0.30 0.29 0.34 0.38 0.38 0.31 0.39

The mean density of states of polymorph F2 at 300 K, per eV and atom, every 0.2 eV from -8 eV, with each ordering's valence top or Fermi level at 0:
0.00 0.00 0.00 0.00 0.00 0.00 0.00 0.00 0.06 0.33 0.23 0.27 0.31 0.43 0.53 0.33 0.18 0.31 0.63 0.77 1.23 0.95 0.45 0.38 0.53 0.61 0.57 0.64 0.64 0.77 0.79 0.85 0.93 0.94 0.82 0.69 0.69 0.63 0.58 0.64 0.25 0.02 0.00 0.00 0.00 0.00 0.00 0.00 0.00 0.00 0.00 0.00 0.00 0.00 0.00 0.05 0.80 0.54 0.07 0.00 0.00 0.00 0.00 0.00 0.02 0.04 0.14 0.03 0.09 0.18 0.29 0.29 0.26 0.17 0.18 0.20 0.26 0.20 0.14 0.09 0.10 0.20 0.31 0.31 0.28 0.23 0.16 0.24 0.38 0.38 0.31 0.32 0.33 0.43 0.41 0.30 0.23 0.27 0.32 0.35 0.29 0.36 0.42

The mean density of states of polymorph F2 at 900 K, per eV and atom, every 0.2 eV from -8 eV, with each ordering's valence top or Fermi level at 0:
0.00 0.00 0.00 0.00 0.00 0.00 0.00 0.00 0.06 0.32 0.22 0.26 0.32 0.44 0.54 0.33 0.17 0.30 0.64 0.75 1.16 0.95 0.52 0.39 0.52 0.60 0.59 0.62 0.64 0.77 0.78 0.84 0.93 0.91 0.81 0.73 0.69 0.65 0.60 0.65 0.24 0.02 0.00 0.00 0.00 0.00 0.00 0.00 0.00 0.00 0.00 0.00 0.00 0.00 0.00 0.04 0.70 0.56 0.15 0.01 0.00 0.00 0.00 0.01 0.02 0.05 0.13 0.03 0.09 0.17 0.27 0.26 0.24 0.17 0.18 0.21 0.25 0.21 0.16 0.10 0.11 0.19 0.29 0.29 0.28 0.23 0.18 0.26 0.37 0.36 0.29 0.31 0.36 0.43 0.41 0.31 0.23 0.26 0.31 0.36 0.30 0.34 0.42

The mean density of states of polymorph F3 at 300 K, per eV and atom, every 0.2 eV from -8 eV, with each ordering's valence top or Fermi level at 0:
0.00 0.00 0.00 0.00 0.00 0.00 0.00 0.02 0.10 0.18 0.27 0.29 0.40 0.44 0.44 0.35 0.15 0.35 0.60 0.71 0.52 0.44 0.52 0.58 1.15 0.89 0.60 0.70 0.67 0.72 0.82 0.99 0.79 0.81 0.77 0.88 0.71 0.68 0.73 0.37 0.28 0.01 0.00 0.00 0.00 0.00 0.00 0.00 0.00 0.00 0.00 0.00 0.00 0.00 0.00 0.00 0.00 0.00 0.01 0.25 0.84 0.35 0.03 0.03 0.03 0.06 0.10 0.03 0.03 0.10 0.08 0.06 0.10 0.16 0.13 0.24 0.21 0.36 0.29 0.19 0.14 0.22 0.33 0.30 0.31 0.31 0.35 0.39 0.30 0.39 0.30 0.38 0.44 0.39 0.33 0.25 0.37 0.34 0.37 0.42 0.37 0.41 0.44

The mean density of states of polymorph F3 at 900 K, per eV and atom, every 0.2 eV from -8 eV, with each ordering's valence top or Fermi level at 0:
0.00 0.00 0.00 0.00 0.00 0.00 0.00 0.02 0.11 0.20 0.25 0.29 0.41 0.46 0.46 0.32 0.14 0.37 0.63 0.71 0.56 0.58 0.58 0.53 1.01 0.84 0.60 0.66 0.68 0.73 0.81 0.95 0.81 0.79 0.78 0.87 0.72 0.71 0.74 0.38 0.26 0.01 0.00 0.00 0.00 0.00 0.00 0.00 0.00 0.00 0.00 0.00 0.00 0.00 0.00 0.00 0.05 0.18 0.09 0.20 0.66 0.28 0.03 0.02 0.03 0.07 0.09 0.04 0.05 0.12 0.09 0.07 0.12 0.17 0.15 0.24 0.21 0.33 0.27 0.18 0.15 0.23 0.33 0.28 0.30 0.30 0.34 0.37 0.30 0.35 0.29 0.39 0.42 0.38 0.36 0.26 0.35 0.31 0.37 0.41 0.37 0.42 0.43

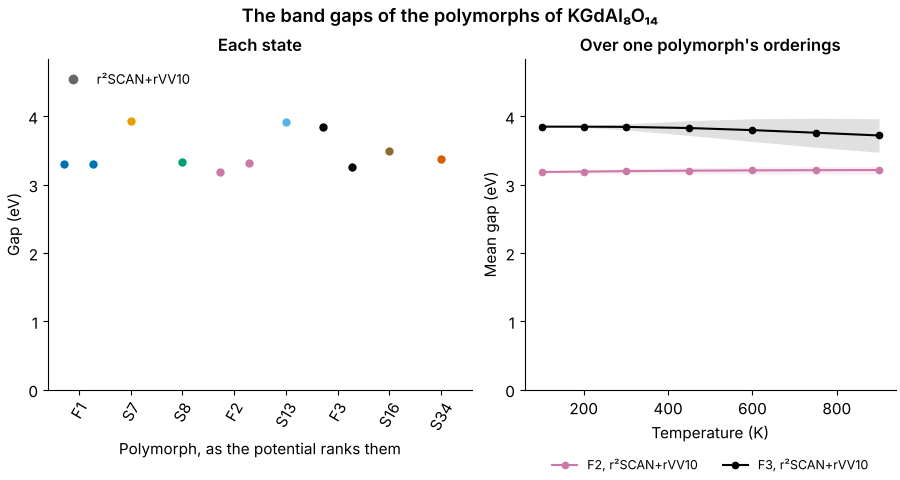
Left, the gaps of each polymorph's states that have DFT; in r²SCAN+rVV10 F1 has 3.31 eV. Right, each polymorph with shared sites averaged over its own static orderings alone, with their spread shaded. In r²SCAN+rVV10 F2 has 3.20 eV at 300 K and 3.21 at 900 K; F3 has 3.85 eV at 300 K and 3.72 at 900 K.

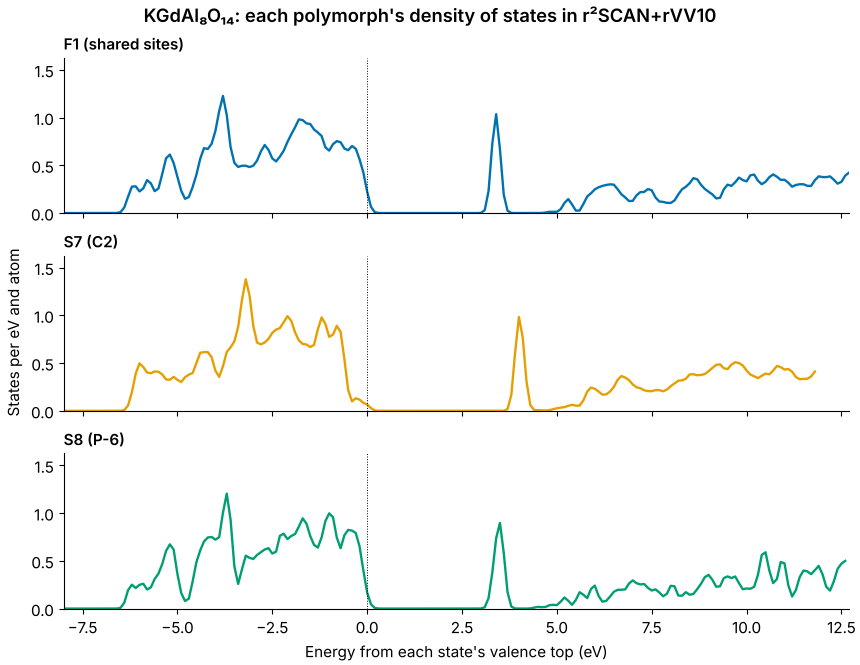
The density of states of F1, S7 and S8, the lowest 3 polymorphs in the potential at 300 K that have DFT. Each state's valence top is put at 0, and each is smeared by 0.1 eV.
